# Raman spectra of a single crystal: K2Tl2Ag2Sn9Au3Cl27, polymorph S6

The nominal charges in K2Tl2Ag2Sn9Au3Cl27 are K +1, Tl +1, Ag +1, Sn +2, Au +1 and Cl -1.

The modes are from r²SCAN+rVV10, and the response to a field from r²SCAN, in our DFT code.

A single crystal shows a mode's Raman tensor entry by entry. With the laser polarised along i and the analyser along j, a line's area goes as the square of the entry ij, summed over a degenerate mode's partners, times (ν₀ − ν)⁴ (n + 1)/ν, as in a powder. The tensors are those calculated for the Raman spectrum, in the Cartesian axes of the relaxed cell, and are printed in its log.

The largest area is that of the mode at 322 cm⁻¹ (A) in the geometry yy, where the squared entry is 45.0849 Å⁴/amu. With that as 100, at 532 nm and 300 K, the areas are:

| cm⁻¹ | Symmetry | xx | yy | zz | yz | xz | xy |
| --- | --- | --- | --- | --- | --- | --- | --- |
| 15.7 | A | 44.3 | 3.2 | 22.8 | 0.0 | 5.6 | 3.6 |
| 18.3 | A | 1.2 | 0.4 | 34.8 | 0.3 | 1.7 | 7.6 |
| 19.3 | A | 0.9 | 9.9 | 7.3 | 24.8 | 4.9 | 1.5 |
| 22.4 | A | 8.5 | 5.8 | 0.1 | 0.0 | 7.4 | 15.2 |
| 23.4 | A | 2.4 | 6.0 | 1.8 | 0.4 | 2.4 | 4.5 |
| 24.6 | A | 2.9 | 3.2 | 7.6 | 0.0 | 0.6 | 6.0 |
| 25.9 | A | 1.5 | 0.6 | 4.4 | 5.4 | 0.1 | 0.8 |
| 26.4 | A | 0.1 | 11.9 | 1.7 | 3.1 | 3.2 | 0.2 |
| 28.1 | A | 2.6 | 17.2 | 23.7 | 0.2 | 0.2 | 2.8 |
| 29.1 | A | 7.7 | 0.5 | 5.7 | 2.8 | 12.7 | 0.0 |
| 29.7 | A | 6.8 | 1.0 | 11.5 | 0.4 | 0.5 | 0.0 |
| 32.4 | A | 0.1 | 5.1 | 4.3 | 3.9 | 0.8 | 0.3 |
| 33.3 | A | 0.1 | 1.4 | 0.3 | 2.9 | 1.8 | 13.8 |
| 34.6 | A | 3.0 | 0.0 | 0.0 | 11.9 | 1.4 | 0.4 |
| 35.8 | A | 0.2 | 1.4 | 3.5 | 0.5 | 1.4 | 0.0 |
| 36.4 | A | 4.0 | 1.4 | 1.8 | 0.4 | 6.9 | 1.2 |
| 37.4 | A | 1.3 | 42.6 | 8.1 | 2.7 | 0.1 | 6.8 |
| 38.9 | A | 0.3 | 8.7 | 11.5 | 0.9 | 0.0 | 0.3 |
| 40.2 | A | 10.2 | 8.3 | 8.6 | 1.9 | 0.0 | 0.0 |
| 41.4 | A | 7.9 | 0.2 | 0.3 | 7.7 | 6.4 | 1.0 |
| 42.5 | A | 10.3 | 21.2 | 0.4 | 0.1 | 1.5 | 0.1 |
| 44.3 | A | 0.0 | 38.1 | 5.0 | 0.9 | 0.1 | 0.1 |
| 44.6 | A | 1.0 | 12.8 | 0.1 | 0.6 | 1.7 | 0.9 |
| 46.8 | A | 4.1 | 0.7 | 30.8 | 4.9 | 1.2 | 0.4 |
| 48.1 | A | 0.7 | 0.5 | 4.4 | 0.0 | 1.5 | 0.0 |
| 49.0 | A | 0.3 | 4.0 | 2.2 | 0.1 | 0.9 | 4.5 |
| 50.3 | A | 5.7 | 0.1 | 0.7 | 0.2 | 0.8 | 0.6 |
| 51.5 | A | 0.3 | 1.9 | 9.4 | 5.7 | 0.8 | 6.8 |
| 52.4 | A | 5.3 | 0.1 | 0.6 | 2.6 | 4.2 | 0.4 |
| 54.4 | A | 0.2 | 14.1 | 0.0 | 10.1 | 3.0 | 1.5 |
| 54.6 | A | 2.5 | 4.4 | 9.8 | 0.6 | 0.8 | 0.9 |
| 55.6 | A | 2.5 | 10.7 | 0.1 | 0.5 | 0.8 | 2.9 |
| 56.9 | A | 17.2 | 9.2 | 5.9 | 2.5 | 2.3 | 0.0 |
| 57.9 | A | 4.0 | 4.2 | 8.7 | 0.1 | 0.1 | 2.6 |
| 59.8 | A | 3.7 | 20.3 | 5.9 | 0.1 | 0.1 | 1.4 |
| 61.4 | A | 0.0 | 5.0 | 6.1 | 12.6 | 2.0 | 0.3 |
| 64.3 | A | 0.5 | 12.3 | 7.6 | 0.4 | 0.5 | 0.1 |
| 65.8 | A | 0.9 | 22.7 | 0.1 | 4.4 | 0.2 | 1.1 |
| 66.7 | A | 6.1 | 3.8 | 9.9 | 4.3 | 0.9 | 0.0 |
| 67.3 | A | 4.0 | 3.6 | 6.9 | 1.1 | 0.0 | 0.0 |
| 69.1 | A | 3.8 | 0.3 | 0.0 | 3.5 | 0.3 | 1.3 |
| 70.2 | A | 0.8 | 11.1 | 4.2 | 1.0 | 0.4 | 3.2 |
| 71.2 | A | 27.6 | 0.1 | 0.1 | 0.0 | 0.0 | 0.1 |
| 71.8 | A | 4.7 | 0.0 | 6.3 | 0.1 | 0.3 | 1.0 |
| 73.6 | A | 1.5 | 1.0 | 9.7 | 0.2 | 1.3 | 1.2 |
| 75.3 | A | 3.2 | 4.0 | 6.7 | 3.3 | 1.6 | 1.4 |
| 76.7 | A | 2.5 | 1.1 | 3.5 | 0.0 | 0.0 | 0.3 |
| 77.6 | A | 0.3 | 11.5 | 16.2 | 0.0 | 3.1 | 5.0 |
| 80.3 | A | 0.9 | 0.8 | 0.1 | 2.6 | 1.1 | 0.3 |
| 82.0 | A | 4.4 | 9.0 | 3.0 | 0.3 | 1.3 | 4.7 |
| 83.7 | A | 4.8 | 0.8 | 11.1 | 2.4 | 0.0 | 3.3 |
| 84.6 | A | 0.5 | 0.0 | 3.2 | 1.1 | 1.1 | 0.7 |
| 86.4 | A | 0.6 | 6.6 | 6.1 | 1.6 | 1.4 | 13.0 |
| 86.7 | A | 0.4 | 12.6 | 0.0 | 0.1 | 0.1 | 2.6 |
| 89.2 | A | 0.0 | 15.9 | 14.6 | 0.1 | 2.5 | 7.1 |
| 89.5 | A | 1.7 | 1.3 | 5.3 | 0.5 | 0.1 | 0.3 |
| 92.2 | A | 0.0 | 0.1 | 0.7 | 3.4 | 0.3 | 3.0 |
| 93.1 | A | 0.1 | 1.2 | 4.9 | 0.5 | 0.7 | 0.3 |
| 94.5 | A | 15.7 | 14.1 | 1.2 | 2.9 | 0.2 | 0.3 |
| 95.3 | A | 2.3 | 0.1 | 0.0 | 0.0 | 1.8 | 3.6 |
| 97.9 | A | 2.7 | 2.2 | 0.7 | 0.1 | 0.2 | 0.4 |
| 100.1 | A | 2.6 | 0.5 | 30.1 | 0.1 | 0.6 | 0.8 |
| 102.8 | A | 6.2 | 0.0 | 10.9 | 0.7 | 5.1 | 0.7 |
| 104.4 | A | 1.9 | 2.9 | 5.7 | 2.6 | 0.4 | 1.1 |
| 105.2 | A | 3.2 | 0.4 | 0.1 | 2.9 | 0.3 | 0.1 |
| 106.0 | A | 1.6 | 4.8 | 1.6 | 1.5 | 0.1 | 0.4 |
| 107.1 | A | 3.4 | 0.3 | 0.0 | 3.9 | 0.0 | 0.1 |
| 109.3 | A | 4.9 | 0.2 | 0.2 | 3.4 | 0.6 | 0.6 |
| 111.6 | A | 7.1 | 4.1 | 0.6 | 0.6 | 2.3 | 0.3 |
| 112.7 | A | 0.0 | 3.4 | 3.0 | 0.5 | 0.1 | 0.3 |
| 115.0 | A | 21.5 | 3.3 | 2.1 | 1.2 | 1.7 | 0.5 |
| 116.3 | A | 0.5 | 0.4 | 16.7 | 2.3 | 0.5 | 1.1 |
| 118.0 | A | 0.0 | 7.4 | 1.6 | 0.3 | 0.0 | 1.4 |
| 118.9 | A | 0.0 | 1.4 | 2.3 | 0.2 | 0.0 | 0.4 |
| 121.1 | A | 6.2 | 0.9 | 0.1 | 0.2 | 1.1 | 2.3 |
| 122.3 | A | 16.9 | 42.3 | 12.5 | 3.3 | 2.0 | 1.2 |
| 124.7 | A | 0.3 | 1.3 | 0.0 | 2.5 | 2.3 | 2.7 |
| 126.6 | A | 0.0 | 0.0 | 5.5 | 1.6 | 1.7 | 0.8 |
| 127.5 | A | 3.7 | 2.6 | 0.3 | 2.2 | 0.7 | 0.4 |
| 128.2 | A | 8.0 | 0.1 | 6.9 | 0.4 | 0.7 | 0.0 |
| 130.0 | A | 0.3 | 2.2 | 5.3 | 0.0 | 0.0 | 2.7 |
| 132.9 | A | 18.3 | 8.2 | 3.7 | 5.0 | 0.8 | 3.4 |
| 133.6 | A | 0.3 | 0.1 | 0.0 | 2.0 | 0.0 | 0.2 |
| 134.5 | A | 0.8 | 1.1 | 10.9 | 0.0 | 1.3 | 0.1 |
| 138.5 | A | 0.0 | 1.8 | 2.9 | 8.0 | 0.2 | 0.0 |
| 140.0 | A | 2.8 | 0.7 | 1.8 | 3.6 | 1.5 | 1.7 |
| 141.0 | A | 3.1 | 8.9 | 0.2 | 0.1 | 1.8 | 0.2 |
| 143.4 | A | 0.3 | 3.7 | 1.7 | 0.0 | 0.2 | 4.5 |
| 149.2 | A | 1.8 | 2.2 | 11.8 | 0.4 | 0.1 | 0.0 |
| 150.7 | A | 0.1 | 0.5 | 21.2 | 0.0 | 0.9 | 0.3 |
| 152.6 | A | 32.2 | 2.6 | 1.8 | 0.0 | 0.0 | 0.5 |
| 156.1 | A | 0.8 | 1.4 | 0.2 | 2.3 | 0.0 | 1.0 |
| 157.4 | A | 0.1 | 1.7 | 15.7 | 1.8 | 0.1 | 1.6 |
| 157.9 | A | 3.3 | 0.0 | 6.4 | 0.5 | 1.0 | 0.6 |
| 161.4 | A | 4.0 | 9.6 | 0.9 | 3.2 | 0.8 | 0.7 |
| 165.9 | A | 1.8 | 0.6 | 11.1 | 0.1 | 0.1 | 0.1 |
| 170.3 | A | 16.2 | 3.5 | 2.0 | 2.7 | 0.2 | 0.1 |
| 172.8 | A | 11.2 | 18.2 | 16.0 | 0.8 | 0.0 | 0.3 |
| 175.8 | A | 5.7 | 1.8 | 2.2 | 1.8 | 0.1 | 2.8 |
| 178.2 | A | 0.2 | 0.8 | 3.2 | 0.3 | 3.9 | 2.4 |
| 185.4 | A | 0.7 | 4.3 | 6.7 | 0.0 | 0.6 | 0.1 |
| 187.8 | A | 3.0 | 5.3 | 0.3 | 4.2 | 0.7 | 4.0 |
| 188.4 | A | 2.8 | 3.7 | 0.3 | 8.1 | 0.1 | 1.8 |
| 188.7 | A | 1.1 | 0.3 | 1.2 | 2.6 | 0.0 | 0.1 |
| 193.4 | A | 7.2 | 1.0 | 0.3 | 0.9 | 0.6 | 2.5 |
| 208.5 | A | 0.4 | 0.6 | 0.6 | 0.1 | 0.4 | 0.1 |
| 212.4 | A | 4.7 | 0.3 | 0.0 | 0.1 | 0.2 | 0.3 |
| 232.8 | A | 0.2 | 5.8 | 0.0 | 0.3 | 0.0 | 1.2 |
| 252.3 | A | 0.0 | 0.6 | 58.9 | 0.7 | 2.5 | 0.3 |
| 256.4 | A | 13.7 | 24.3 | 2.9 | 4.4 | 0.8 | 0.1 |
| 264.9 | A | 0.8 | 3.5 | 22.5 | 1.1 | 0.5 | 8.5 |
| 265.4 | A | 0.5 | 0.7 | 0.0 | 5.4 | 2.4 | 0.4 |
| 271.2 | A | 0.0 | 0.2 | 0.4 | 0.5 | 0.4 | 0.0 |
| 273.9 | A | 0.4 | 0.1 | 7.5 | 0.2 | 1.0 | 5.5 |
| 276.5 | A | 0.5 | 0.6 | 2.2 | 0.3 | 1.0 | 1.8 |
| 281.8 | A | 0.1 | 0.7 | 4.8 | 0.3 | 5.5 | 0.8 |
| 282.3 | A | 0.2 | 19.9 | 23.0 | 1.7 | 1.4 | 4.0 |
| 285.6 | A | 0.9 | 7.2 | 0.4 | 3.5 | 2.1 | 0.0 |
| 287.7 | A | 0.2 | 1.7 | 20.5 | 1.2 | 0.2 | 5.3 |
| 289.0 | A | 0.8 | 16.3 | 8.8 | 2.5 | 0.9 | 0.0 |
| 292.2 | A | 1.8 | 1.1 | 0.4 | 1.2 | 1.3 | 0.0 |
| 295.6 | A | 7.6 | 4.5 | 0.1 | 0.7 | 0.5 | 2.3 |
| 300.1 | A | 22.4 | 6.8 | 8.3 | 0.2 | 1.2 | 0.0 |
| 300.9 | A | 0.8 | 8.2 | 0.0 | 0.5 | 0.1 | 0.4 |
| 307.6 | A | 11.9 | 0.1 | 6.1 | 0.2 | 3.0 | 1.2 |
| 310.4 | A | 6.5 | 1.7 | 6.4 | 0.0 | 1.2 | 2.5 |
| 315.7 | A | 25.3 | 1.1 | 6.3 | 0.2 | 2.2 | 4.8 |
| 319.9 | A | 1.9 | 0.0 | 0.1 | 1.4 | 2.0 | 0.9 |
| 321.7 | A | 0.1 | 100.0 | 18.0 | 6.0 | 1.5 | 0.4 |
| 329.3 | A | 31.1 | 33.8 | 20.4 | 2.6 | 0.1 | 3.1 |
| 336.9 | A | 76.0 | 27.7 | 21.5 | 3.3 | 0.0 | 0.4 |
| 342.0 | A | 88.4 | 58.8 | 41.5 | 0.7 | 0.5 | 1.0 |

The polar modes' values are for transverse waves, and a geometry that makes a longitudinal or an oblique wave would shift them.

The Raman tensors are static ones, which hold for a laser well below the crystal's electronic transitions. On its k-mesh, r²SCAN+rVV10 gives a gap of 2.35 eV and a smallest direct gap of 2.36 eV. The r²SCAN run for the field gives a gap of 2.34 eV on its own mesh. The laser's 2.33 eV is 0.01 eV below the smallest calculated gap, where the approach to resonance can already strengthen some lines more than others.

These gaps are only a guide to where absorption starts, since semilocal functionals tend to make gaps too small, a k-mesh can miss the band edges, and excitons are left out. The modes' frequencies and symmetries don't depend on the laser, but the strengths are those of scattering far from resonance, and a spectrum measured with this laser may have different ones.

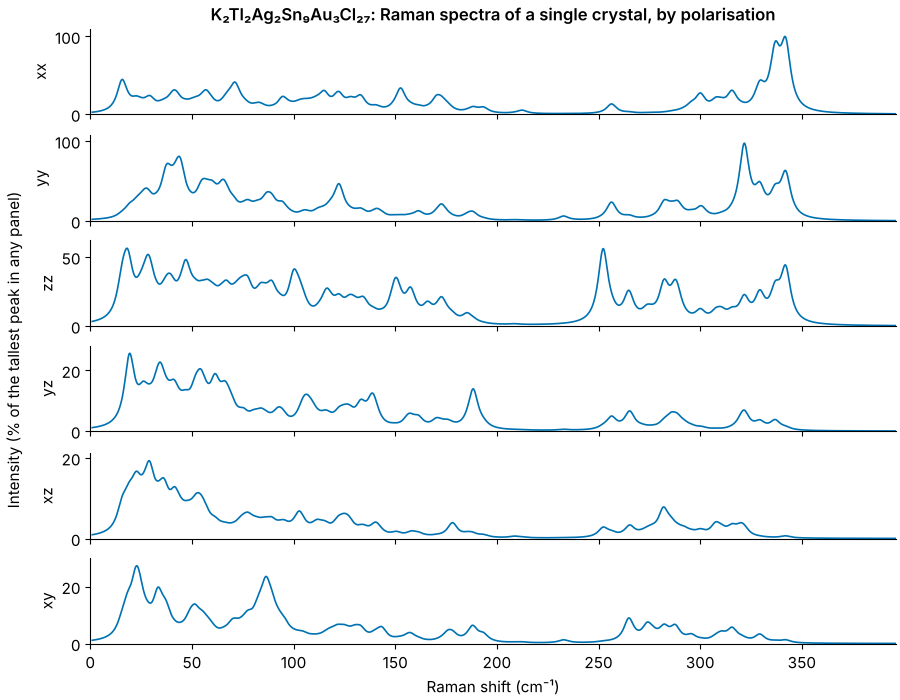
The Raman spectra of a single crystal of polymorph S6 of K2Tl2Ag2Sn9Au3Cl27 at 532 nm and 300 K, with resonance left out. Each panel's two letters are the Cartesian axes along which the incoming and the scattered light are polarised, and each has its own scale. Lines are drawn 6 cm⁻¹ wide.
